# The search for the structures of Ca3Sc2Cr2S3F18

The nominal charges in Ca3Sc2Cr2S3F18 are Ca +2, Sc +3, Cr +6, S -2 and F -1. A search relaxed 44426 starts, in cells of up to 56 atoms, and found 5406 distinct states, numbered from the lowest. These energies come from a learned interatomic potential, not from DFT, and are for static structures at zero pressure. They are in meV per atom above the lowest state. A structure is given by its space group, its conventional cell in Å and degrees, and one atom of each site, with its Wyckoff position and fractional coordinates. Wave vectors and meshes refer to the primitive cell that was calculated, which isn't always the one printed. An atom's neighbours are those within 1.2 times the distance of its nearest, with each distance scaled by the two atoms' covalent radii, and any within the sum of those radii.

## The course of the search

Of the states, 11 lie within 5 meV/atom of the lowest, 67 within 10, 581 within 25, 1999 within 50 and 3753 within 100. After the first search, 3 more lineages each began from starts of their own, and then all were merged. Before the merger the first search ended at +45.1 meV/atom, and the others at +19.3, +27.1 and +5.8. No start reached the lowest state directly: it came from changing or reordering another, so a lower state may well exist. Within 50 meV/atom of it, starts reached 1988 states, 1457 of them only once and 123 twice. By the Chao1 estimate about 8554 more in that range were missed.

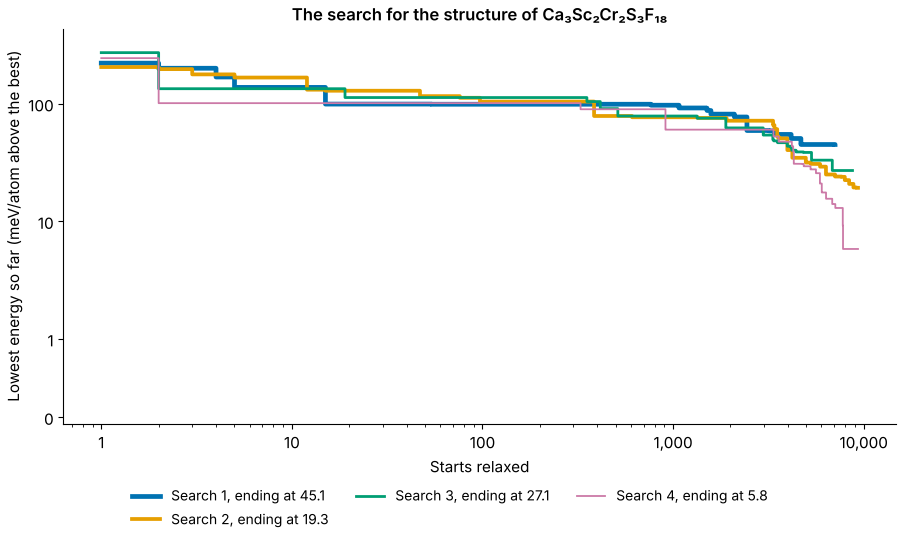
The lowest energy against the number of starts in 4 independent searches, which ended at 45.1, 19.3, 27.1 and 5.8 meV/atom above the lowest state. They were then merged, and 9,900 more starts, not shown, lowered it by 5.8 meV/atom. The energy axis is linear up to 1 meV/atom and logarithmic above.

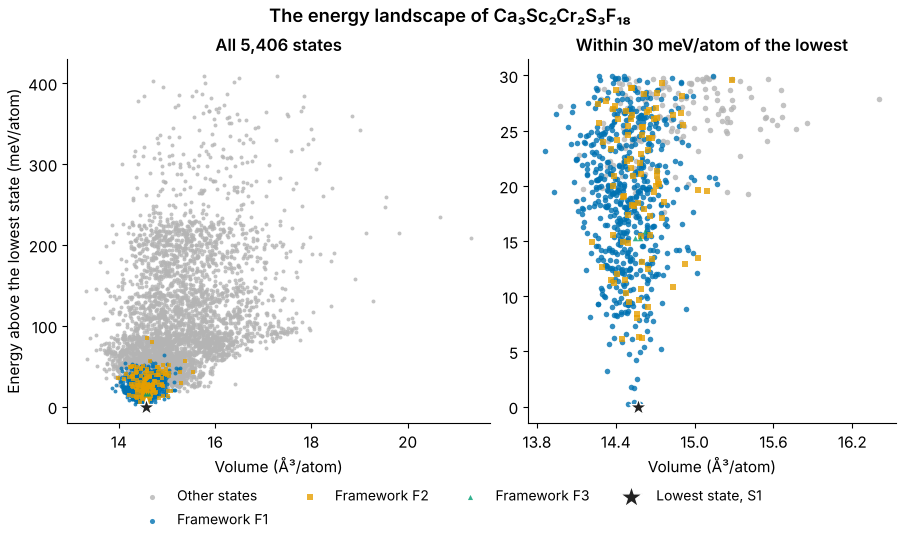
The energy and volume of the 5,406 states that the search relaxed fully, of which 821 lie within 30 meV/atom of the lowest. The lowest, S1, has space group P1 and 14.57 Å³/atom. Only the lower starts were followed to the end, so high states are under-counted. A framework's colour marks any state that loosely matches its geometry, in a cell of any size.

## The low-lying structures

S1, with 56 atoms in the cell that was calculated:
P1; a 6.423, b 11.234, c 11.812, α 75.3, β 82.0, γ 86.0
Ca 0.878 0.522 0.082
Ca 0.083 0.081 0.165
Ca 0.635 0.206 0.005
Ca 0.601 0.347 0.702
Ca 0.114 0.745 0.289
Ca 0.193 0.460 0.529
Sc 0.380 0.031 0.857
Sc 0.608 0.931 0.295
Sc 0.401 0.355 0.220
Sc 0.670 0.566 0.369
Cr 0.878 0.887 0.003
Cr 0.461 0.131 0.516
Cr 0.115 0.337 0.872
Cr 0.962 0.251 0.445
S 0.167 0.725 0.555
S 0.632 0.602 0.807
S 0.871 0.805 0.584
S 0.334 0.687 0.812
S 0.340 0.803 0.648
S 0.815 0.755 0.762
F 0.345 0.217 0.156
F 0.702 0.093 0.196
F 0.034 0.484 0.915
F 0.513 0.992 0.444
F 0.506 0.228 0.357
F 0.678 0.866 0.144
F 0.777 0.385 0.385
F 0.185 0.367 0.375
F 0.089 0.857 0.106
F 0.875 0.721 0.999
F 0.928 0.321 0.581
F 0.932 0.587 0.446
F 0.998 0.196 0.308
F 0.312 0.924 0.267
F 0.544 0.502 0.540
F 0.192 0.464 0.139
F 0.231 0.422 0.716
F 0.621 0.748 0.372
F 0.347 0.597 0.364
F 0.837 0.335 0.832
F 0.914 0.912 0.315
F 0.401 0.340 0.900
F 0.574 0.502 0.228
F 0.190 0.186 0.823
F 0.120 0.926 0.880
F 0.603 0.157 0.816
F 0.167 0.130 0.509
F 0.643 0.370 0.089
F 0.635 0.921 0.913
F 0.753 0.137 0.523
F 0.886 0.052 0.005
F 0.430 0.038 0.679
F 0.359 0.065 0.017
F 0.004 0.255 0.027
F 0.895 0.625 0.232
F 0.419 0.276 0.572
Ca has 6 to 9 S/F at 2.19–3.15 Å (uncounted ones from 2.77); Sc has 6 or 7 F at 1.93–2.16 Å; Cr has 6 F at 1.85–1.97 Å; S–S contacts of 2.02–2.08 Å.
Volume 14.57 Å³/atom. Energy 0.0 meV/atom.
By those neighbours, the Ca polyhedra share corners, edges and faces with one another and form a three-dimensional network; the Sc polyhedra share corners with one another and form isolated groups; the Cr polyhedra share corners with one another and form isolated groups and chains. All the bonds between cations and anions together form isolated groups and a three-dimensional network.

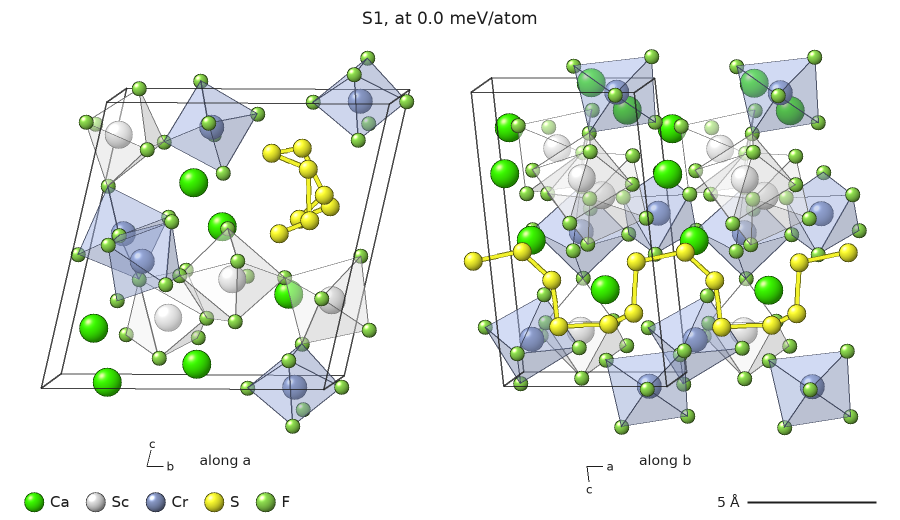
S1, at 0.0 meV/atom, seen along a (left) and along b (right), with its conventional cell outlined. Polyhedra are drawn round Sc and Cr, and the bonds of Ca are left out.

S2, with 56 atoms in the cell that was calculated:
P1; a 6.429, b 11.215, c 11.847, α 75.1, β 81.9, γ 85.9
Ca 0.883 0.523 0.083
Ca 0.083 0.083 0.169
Ca 0.632 0.206 0.007
Ca 0.599 0.346 0.703
Ca 0.123 0.746 0.289
Ca 0.195 0.458 0.529
Sc 0.379 0.029 0.863
Sc 0.463 0.119 0.516
Sc 0.405 0.361 0.218
Sc 0.671 0.570 0.370
Cr 0.880 0.886 0.007
Cr 0.113 0.337 0.872
Cr 0.616 0.924 0.287
Cr 0.960 0.254 0.442
S 0.161 0.722 0.555
S 0.625 0.605 0.809
S 0.865 0.804 0.584
S 0.329 0.692 0.810
S 0.337 0.802 0.643
S 0.809 0.757 0.762
F 0.338 0.226 0.154
F 0.679 0.084 0.199
F 0.032 0.484 0.915
F 0.533 0.981 0.429
F 0.511 0.232 0.352
F 0.679 0.861 0.149
F 0.775 0.389 0.385
F 0.184 0.368 0.372
F 0.095 0.855 0.107
F 0.878 0.722 0.999
F 0.929 0.321 0.580
F 0.932 0.589 0.446
F 0.986 0.200 0.305
F 0.325 0.925 0.268
F 0.546 0.504 0.540
F 0.200 0.474 0.137
F 0.229 0.422 0.717
F 0.608 0.752 0.371
F 0.347 0.594 0.365
F 0.836 0.335 0.832
F 0.906 0.912 0.309
F 0.399 0.340 0.900
F 0.580 0.508 0.225
F 0.189 0.185 0.825
F 0.117 0.927 0.882
F 0.601 0.156 0.820
F 0.158 0.127 0.503
F 0.648 0.372 0.089
F 0.634 0.920 0.919
F 0.763 0.137 0.525
F 0.886 0.051 0.011
F 0.434 0.028 0.689
F 0.357 0.066 0.021
F 0.001 0.255 0.027
F 0.898 0.629 0.233
F 0.416 0.275 0.574
Ca has 6 to 9 S/F at 2.20–3.13 Å (uncounted ones from 2.83); Sc has 6 or 7 F at 1.94–2.17 Å; Cr has 6 F at 1.86–1.97 Å; S–S contacts of 2.02–2.08 Å.
Volume 14.58 Å³/atom. Energy +0.2 meV/atom.
By those neighbours, the Ca polyhedra share corners, edges and faces with one another and form a three-dimensional network; the Sc polyhedra share corners with one another and form isolated groups; the Cr polyhedra share corners with one another and form isolated groups. All the bonds between cations and anions together form isolated groups and a three-dimensional network.

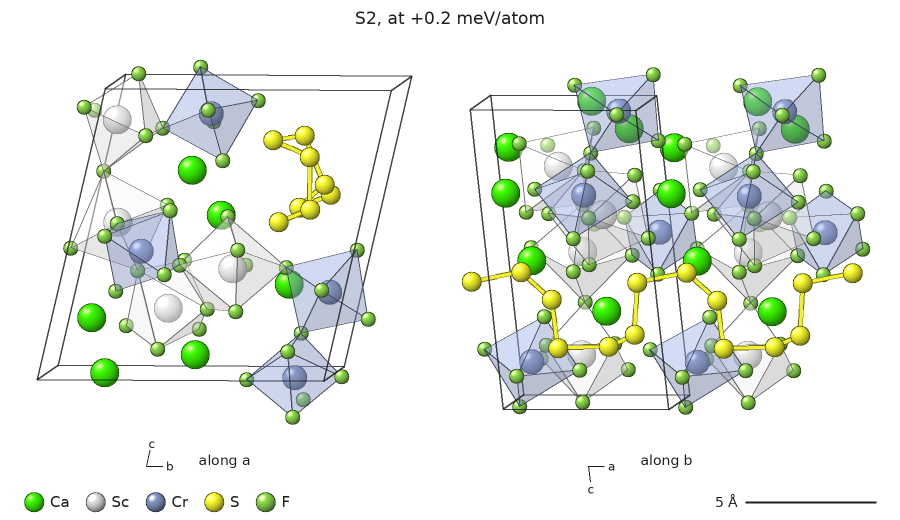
S2, at +0.2 meV/atom, seen along a (left) and along b (right), with its conventional cell outlined. Polyhedra are drawn round Sc and Cr, and the bonds of Ca are left out.

S3, with 56 atoms in the cell that was calculated:
P1; a 6.472, b 11.243, c 11.552, α 77.2, β 82.1, γ 86.5
Ca 0.941 0.485 0.103
Ca 0.122 0.059 0.173
Ca 0.673 0.184 0.015
Ca 0.643 0.325 0.712
Ca 0.131 0.734 0.314
Ca 0.237 0.448 0.537
Sc 0.421 0.010 0.857
Sc 0.913 0.854 0.001
Sc 0.648 0.914 0.299
Sc 0.708 0.552 0.384
Cr 0.502 0.122 0.515
Cr 0.154 0.310 0.883
Cr 0.004 0.239 0.446
Cr 0.447 0.339 0.232
S 0.928 0.879 0.665
S 0.398 0.650 0.841
S 0.745 0.756 0.626
S 0.234 0.646 0.702
S 0.219 0.818 0.600
S 0.701 0.614 0.773
F 0.039 0.233 0.040
F 0.734 0.071 0.198
F 0.076 0.457 0.926
F 0.561 0.981 0.447
F 0.565 0.220 0.357
F 0.347 0.903 0.284
F 0.835 0.376 0.386
F 0.233 0.348 0.373
F 0.114 0.836 0.125
F 0.656 0.889 0.906
F 0.977 0.310 0.586
F 0.973 0.572 0.464
F 0.013 0.179 0.310
F 0.374 0.204 0.176
F 0.588 0.479 0.552
F 0.270 0.444 0.140
F 0.273 0.390 0.728
F 0.694 0.734 0.378
F 0.384 0.603 0.391
F 0.875 0.310 0.844
F 0.948 0.908 0.328
F 0.438 0.312 0.912
F 0.583 0.481 0.256
F 0.223 0.159 0.831
F 0.181 0.897 0.882
F 0.644 0.134 0.820
F 0.211 0.117 0.503
F 0.679 0.348 0.110
F 0.919 0.679 0.002
F 0.787 0.135 0.531
F 0.701 0.842 0.150
F 0.462 0.024 0.675
F 0.401 0.044 0.023
F 0.917 0.030 0.003
F 0.935 0.601 0.244
F 0.451 0.264 0.576
Ca has 5 to 9 F at 2.19–2.70 Å (uncounted ones from 2.71); Sc has 6 or 7 F at 1.96–2.14 Å; Cr has 6 F at 1.84–2.00 Å; S–S contacts of 2.03–2.07 Å.
Volume 14.49 Å³/atom. Energy +0.2 meV/atom.
By those neighbours, the Ca polyhedra share corners, edges and faces with one another and form a three-dimensional network; the Sc polyhedra share corners with one another and form chains; the Cr polyhedra share corners with one another and form isolated groups and chains. All the bonds between cations and anions together form isolated groups and a three-dimensional network.

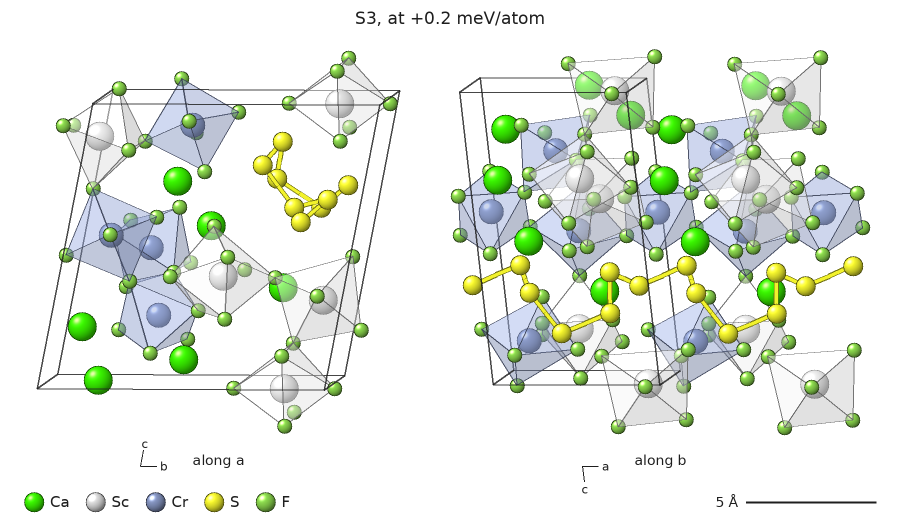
S3, at +0.2 meV/atom, seen along a (left) and along b (right), with its conventional cell outlined. Polyhedra are drawn round Sc and Cr, and the bonds of Ca are left out.

S4, with 56 atoms in the cell that was calculated:
P1; a 6.427, b 11.199, c 11.803, α 75.7, β 81.8, γ 85.9
Ca 0.905 0.505 0.096
Ca 0.101 0.075 0.173
Ca 0.647 0.199 0.013
Ca 0.621 0.341 0.708
Ca 0.140 0.744 0.300
Ca 0.212 0.455 0.536
Sc 0.397 0.028 0.858
Sc 0.892 0.874 0.009
Sc 0.424 0.351 0.228
Sc 0.690 0.566 0.378
Cr 0.486 0.124 0.518
Cr 0.131 0.331 0.879
Cr 0.631 0.922 0.302
Cr 0.983 0.246 0.450
S 0.184 0.722 0.559
S 0.649 0.593 0.809
S 0.889 0.802 0.592
S 0.352 0.678 0.814
S 0.361 0.797 0.652
S 0.833 0.744 0.769
F 0.023 0.250 0.035
F 0.700 0.079 0.208
F 0.054 0.478 0.923
F 0.546 0.984 0.445
F 0.533 0.224 0.362
F 0.342 0.924 0.280
F 0.800 0.383 0.394
F 0.206 0.361 0.381
F 0.115 0.853 0.119
F 0.633 0.910 0.921
F 0.950 0.314 0.588
F 0.950 0.585 0.455
F 0.009 0.195 0.311
F 0.357 0.217 0.161
F 0.562 0.498 0.547
F 0.223 0.466 0.147
F 0.247 0.416 0.723
F 0.624 0.749 0.384
F 0.366 0.591 0.371
F 0.853 0.329 0.840
F 0.922 0.909 0.322
F 0.418 0.333 0.905
F 0.601 0.497 0.236
F 0.205 0.181 0.826
F 0.148 0.918 0.883
F 0.625 0.150 0.821
F 0.192 0.123 0.509
F 0.665 0.362 0.098
F 0.884 0.700 0.007
F 0.776 0.132 0.529
F 0.692 0.858 0.164
F 0.451 0.032 0.681
F 0.372 0.063 0.020
F 0.899 0.049 0.011
F 0.915 0.625 0.241
F 0.439 0.269 0.577
Ca has 6 to 9 S/F at 2.18–3.05 Å (uncounted ones from 3.13); Sc has 6 or 7 F at 1.93–2.16 Å; Cr has 6 F at 1.85–1.97 Å; S–S contacts of 2.02–2.07 Å.
Volume 14.54 Å³/atom. Energy +0.4 meV/atom.
By those neighbours, the Ca polyhedra share corners, edges and faces with one another and form a three-dimensional network; the Sc polyhedra share corners with one another and form isolated groups and chains; the Cr polyhedra share corners with one another and form isolated groups and chains. All the bonds between cations and anions together form isolated groups and a three-dimensional network.

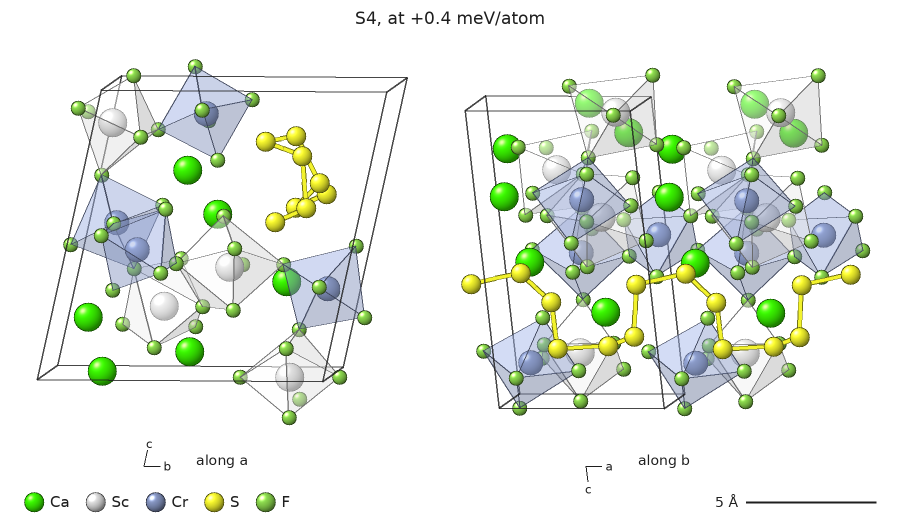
S4, at +0.4 meV/atom, seen along a (left) and along b (right), with its conventional cell outlined. Polyhedra are drawn round Sc and Cr, and the bonds of Ca are left out.

S5, with 56 atoms in the cell that was calculated:
P1; a 6.477, b 11.281, c 11.648, α 76.3, β 80.6, γ 84.4
Ca 0.912 0.488 0.103
Ca 0.104 0.061 0.173
Ca 0.654 0.188 0.014
Ca 0.617 0.333 0.711
Ca 0.098 0.732 0.316
Ca 0.210 0.443 0.533
Sc 0.424 0.015 0.856
Sc 0.921 0.858 0.002
Sc 0.622 0.917 0.298
Sc 0.679 0.553 0.383
Cr 0.488 0.122 0.515
Cr 0.127 0.312 0.881
Cr 0.981 0.239 0.446
Cr 0.425 0.342 0.230
S 0.107 0.863 0.647
S 0.607 0.661 0.852
S 0.872 0.784 0.597
S 0.351 0.616 0.792
S 0.350 0.735 0.628
S 0.845 0.623 0.725
F 0.020 0.234 0.038
F 0.708 0.075 0.197
F 0.042 0.457 0.927
F 0.536 0.981 0.449
F 0.545 0.222 0.356
F 0.324 0.903 0.286
F 0.802 0.375 0.388
F 0.204 0.350 0.371
F 0.113 0.833 0.127
F 0.679 0.903 0.901
F 0.948 0.309 0.585
F 0.943 0.565 0.460
F 0.997 0.179 0.311
F 0.353 0.210 0.174
F 0.554 0.484 0.552
F 0.247 0.448 0.138
F 0.233 0.396 0.723
F 0.670 0.736 0.380
F 0.356 0.604 0.389
F 0.848 0.315 0.844
F 0.923 0.911 0.324
F 0.411 0.316 0.907
F 0.560 0.482 0.254
F 0.212 0.162 0.829
F 0.201 0.894 0.890
F 0.635 0.141 0.815
F 0.197 0.124 0.505
F 0.658 0.350 0.108
F 0.917 0.684 0.002
F 0.777 0.127 0.529
F 0.698 0.847 0.150
F 0.450 0.023 0.675
F 0.393 0.048 0.022
F 0.916 0.033 0.005
F 0.905 0.602 0.242
F 0.440 0.265 0.576
Ca has 5 to 9 F at 2.18–2.56 Å (uncounted ones from 2.64); Sc has 6 or 7 F at 1.96–2.14 Å; Cr has 6 F at 1.84–2.00 Å; S–S contacts of 2.05–2.06 Å.
Volume 14.54 Å³/atom. Energy +1.7 meV/atom.
By those neighbours, the Ca polyhedra share corners, edges and faces with one another and form a three-dimensional network; the Sc polyhedra share corners with one another and form chains; the Cr polyhedra share corners with one another and form isolated groups and chains. All the bonds between cations and anions together form isolated groups and a three-dimensional network.

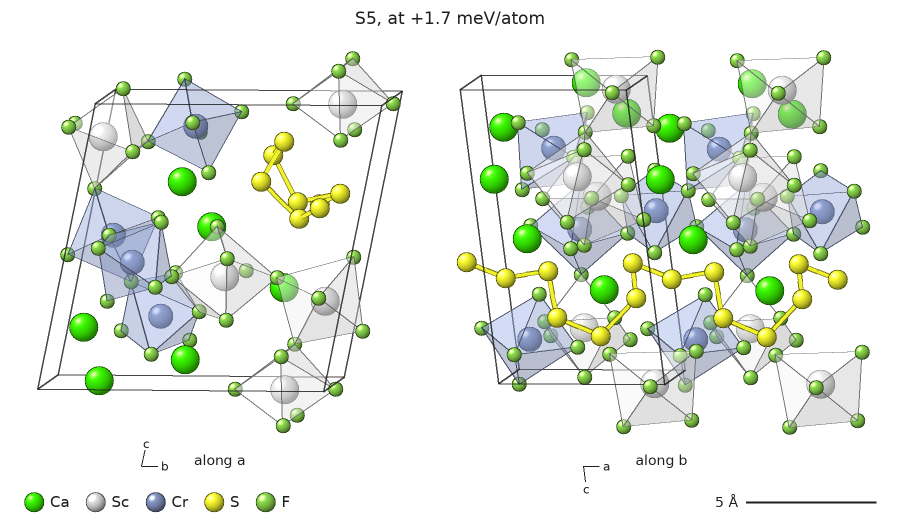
S5, at +1.7 meV/atom, seen along a (left) and along b (right), with its conventional cell outlined. Polyhedra are drawn round Sc and Cr, and the bonds of Ca are left out.

S6, with 56 atoms in the cell that was calculated:
P1; a 6.397, b 11.300, c 11.964, α 75.4, β 78.9, γ 79.4
Ca 0.791 0.503 0.101
Ca 0.137 0.045 0.161
Ca 0.668 0.176 0.015
Ca 0.606 0.337 0.724
Ca 0.146 0.647 0.258
Ca 0.209 0.454 0.548
Sc 0.450 0.015 0.844
Sc 0.956 0.850 0.991
Sc 0.667 0.906 0.301
Sc 0.349 0.329 0.225
Cr 0.506 0.131 0.511
Cr 0.116 0.314 0.888
Cr 0.981 0.263 0.454
Cr 0.674 0.567 0.414
S 0.078 0.867 0.654
S 0.578 0.670 0.868
S 0.844 0.787 0.614
S 0.330 0.619 0.812
S 0.331 0.729 0.646
S 0.834 0.630 0.743
F 0.016 0.224 0.037
F 0.768 0.065 0.210
F 0.004 0.456 0.942
F 0.584 0.989 0.443
F 0.522 0.229 0.354
F 0.368 0.938 0.276
F 0.757 0.395 0.400
F 0.183 0.379 0.390
F 0.185 0.785 0.094
F 0.724 0.902 0.885
F 0.932 0.325 0.593
F 0.950 0.573 0.448
F 0.072 0.223 0.308
F 0.366 0.187 0.151
F 0.555 0.504 0.572
F 0.106 0.445 0.164
F 0.222 0.405 0.735
F 0.612 0.738 0.410
F 0.382 0.580 0.392
F 0.837 0.317 0.850
F 0.982 0.839 0.302
F 0.402 0.312 0.914
F 0.442 0.505 0.205
F 0.223 0.168 0.826
F 0.227 0.901 0.872
F 0.653 0.140 0.812
F 0.205 0.141 0.514
F 0.622 0.340 0.106
F 0.907 0.680 0.009
F 0.801 0.138 0.511
F 0.737 0.852 0.143
F 0.487 0.031 0.667
F 0.418 0.034 0.009
F 0.951 0.021 0.009
F 0.799 0.607 0.255
F 0.450 0.274 0.577
Ca has 6 to 9 F at 2.18–2.59 Å; Sc has 6 or 7 F at 1.95–2.26 Å; Cr has 6 F at 1.85–1.96 Å; S–S contacts of 2.04–2.07 Å.
Volume 14.52 Å³/atom. Energy +1.8 meV/atom.
By those neighbours, the Ca polyhedra share corners, edges and faces with one another and form sheets; the Sc polyhedra share corners with one another and form isolated groups and chains; the Cr polyhedra share corners with one another and form isolated groups and chains. All the bonds between cations and anions together form isolated groups and a three-dimensional network.

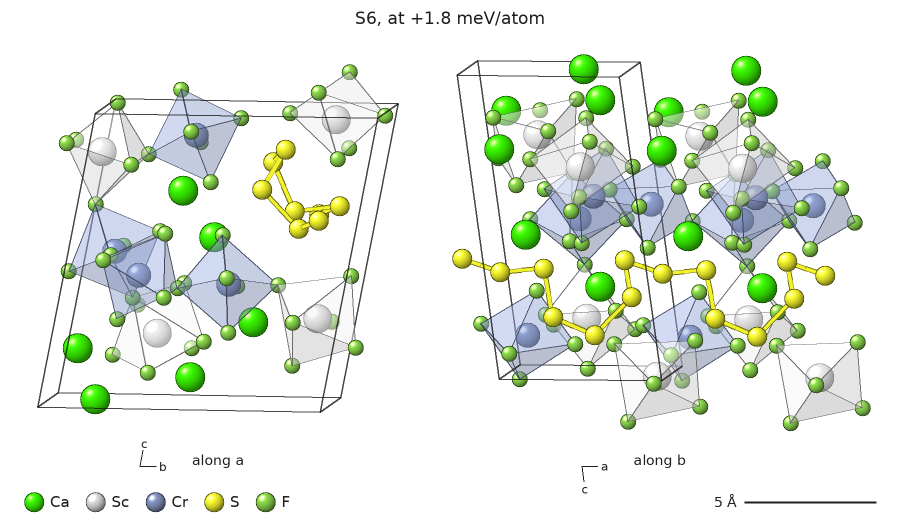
S6, at +1.8 meV/atom, seen along a (left) and along b (right), with its conventional cell outlined. Polyhedra are drawn round Sc and Cr, and the bonds of Ca are left out.

S7, with 56 atoms in the cell that was calculated:
P1; a 6.431, b 11.241, c 11.781, α 75.4, β 82.0, γ 86.1
Ca 0.898 0.508 0.092
Ca 0.100 0.071 0.170
Ca 0.650 0.200 0.012
Ca 0.620 0.343 0.708
Ca 0.130 0.741 0.298
Ca 0.211 0.456 0.535
Sc 0.894 0.881 0.000
Sc 0.625 0.926 0.304
Sc 0.419 0.345 0.230
Sc 0.688 0.560 0.376
Cr 0.403 0.037 0.859
Cr 0.479 0.124 0.527
Cr 0.134 0.328 0.878
Cr 0.981 0.244 0.453
S 0.188 0.722 0.560
S 0.649 0.591 0.811
S 0.889 0.798 0.591
S 0.350 0.674 0.819
S 0.354 0.797 0.660
S 0.831 0.742 0.768
F 0.027 0.249 0.035
F 0.723 0.086 0.203
F 0.051 0.474 0.921
F 0.530 0.985 0.456
F 0.523 0.218 0.367
F 0.328 0.920 0.277
F 0.798 0.378 0.392
F 0.204 0.359 0.384
F 0.101 0.857 0.119
F 0.628 0.918 0.908
F 0.946 0.316 0.589
F 0.950 0.581 0.452
F 0.019 0.189 0.316
F 0.364 0.206 0.164
F 0.561 0.496 0.546
F 0.212 0.453 0.148
F 0.248 0.415 0.723
F 0.639 0.741 0.379
F 0.365 0.592 0.369
F 0.856 0.324 0.840
F 0.930 0.906 0.327
F 0.419 0.333 0.905
F 0.592 0.492 0.237
F 0.212 0.177 0.825
F 0.172 0.927 0.886
F 0.619 0.151 0.823
F 0.185 0.123 0.520
F 0.660 0.361 0.098
F 0.890 0.705 0.003
F 0.771 0.131 0.533
F 0.689 0.864 0.152
F 0.448 0.033 0.691
F 0.376 0.061 0.015
F 0.899 0.054 0.002
F 0.912 0.619 0.237
F 0.438 0.271 0.580
Ca has 6 to 9 S/F at 2.19–3.12 Å (uncounted ones from 3.17); Sc has 6 or 7 F at 1.93–2.15 Å; Cr has 6 F at 1.85–1.97 Å; S–S contacts of 2.01–2.08 Å.
Volume 14.56 Å³/atom. Energy +2.5 meV/atom.
By those neighbours, the Ca polyhedra share corners, edges and faces with one another and form a three-dimensional network; the Sc polyhedra share corners with one another and form isolated groups; the Cr polyhedra share corners with one another and form chains. All the bonds between cations and anions together form isolated groups and a three-dimensional network.

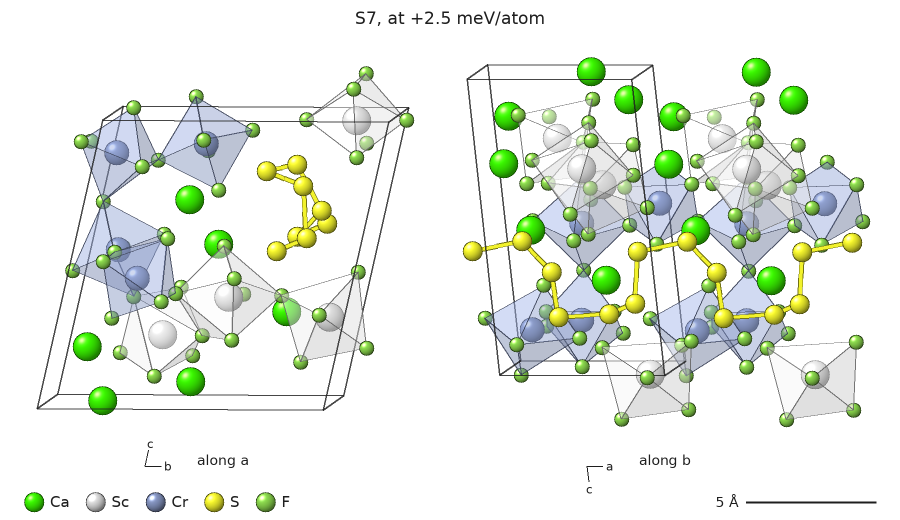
S7, at +2.5 meV/atom, seen along a (left) and along b (right), with its conventional cell outlined. Polyhedra are drawn round Sc and Cr, and the bonds of Ca are left out.

S8, with 56 atoms in the cell that was calculated:
P1; a 6.436, b 11.311, c 11.814, α 74.7, β 78.7, γ 78.0
Ca 0.779 0.514 0.096
Ca 0.126 0.060 0.171
Ca 0.664 0.182 0.012
Ca 0.598 0.341 0.715
Ca 0.272 0.702 0.277
Ca 0.135 0.445 0.547
Sc 0.451 0.018 0.848
Sc 0.972 0.851 0.995
Sc 0.673 0.907 0.300
Sc 0.343 0.340 0.223
Cr 0.491 0.128 0.511
Cr 0.111 0.321 0.882
Cr 0.966 0.242 0.451
Cr 0.702 0.565 0.410
S 0.104 0.867 0.646
S 0.590 0.680 0.869
S 0.866 0.789 0.611
S 0.357 0.616 0.814
S 0.356 0.724 0.644
S 0.857 0.639 0.752
F 0.008 0.230 0.033
F 0.752 0.070 0.206
F 0.997 0.462 0.937
F 0.567 0.985 0.443
F 0.520 0.227 0.353
F 0.377 0.906 0.269
F 0.759 0.391 0.400
F 0.166 0.355 0.392
F 0.201 0.793 0.100
F 0.731 0.905 0.890
F 0.927 0.290 0.598
F 0.730 0.510 0.574
F 0.032 0.191 0.310
F 0.366 0.191 0.157
F 0.399 0.558 0.445
F 0.073 0.420 0.169
F 0.221 0.415 0.725
F 0.629 0.737 0.411
F 0.670 0.619 0.250
F 0.834 0.325 0.840
F 0.987 0.862 0.311
F 0.394 0.317 0.911
F 0.396 0.513 0.212
F 0.222 0.173 0.822
F 0.236 0.902 0.873
F 0.648 0.144 0.812
F 0.200 0.123 0.509
F 0.607 0.355 0.098
F 0.930 0.681 0.010
F 0.784 0.123 0.518
F 0.758 0.849 0.147
F 0.475 0.029 0.670
F 0.412 0.040 0.014
F 0.951 0.025 0.009
F 0.997 0.586 0.385
F 0.429 0.276 0.573
Ca has 7 to 9 S/F at 2.16–3.14 Å (uncounted ones from 3.17); Sc has 6 F at 1.93–2.12 Å; Cr has 6 F at 1.84–1.96 Å; S–S contacts of 2.04–2.07 Å.
Volume 14.33 Å³/atom. Energy +3.3 meV/atom.
By those neighbours, the Ca polyhedra share corners, edges and faces with one another and form a three-dimensional network; the Sc polyhedra share corners with one another and form isolated groups and chains; the Cr polyhedra share corners with one another and form isolated groups and chains. All the bonds between cations and anions together form isolated groups and a three-dimensional network.

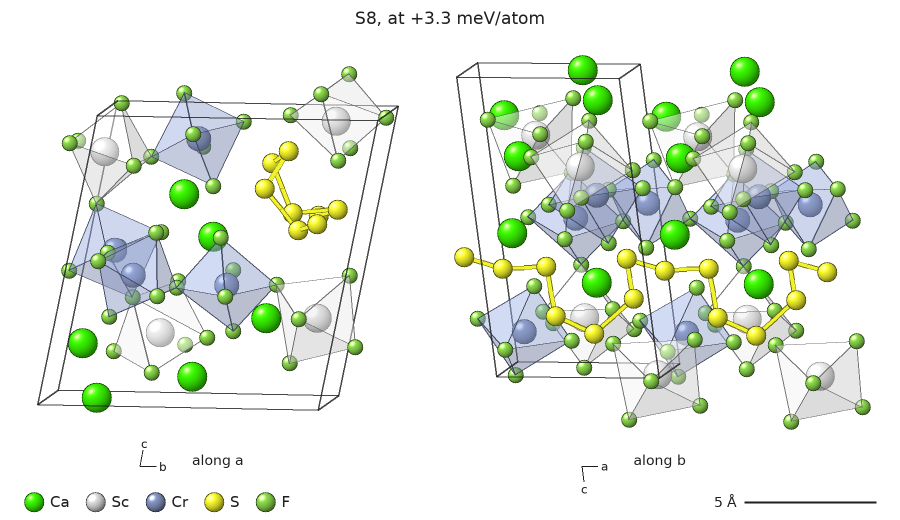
S8, at +3.3 meV/atom, seen along a (left) and along b (right), with its conventional cell outlined. Polyhedra are drawn round Sc and Cr, and the bonds of Ca are left out.

S9, with 56 atoms in the cell that was calculated:
P1; a 6.368, b 11.299, c 12.093, α 75.2, β 78.5, γ 78.8
Ca 0.800 0.504 0.108
Ca 0.145 0.053 0.160
Ca 0.676 0.183 0.014
Ca 0.615 0.346 0.724
Ca 0.150 0.643 0.260
Ca 0.213 0.459 0.552
Sc 0.462 0.023 0.845
Sc 0.956 0.852 0.996
Sc 0.673 0.910 0.303
Sc 0.360 0.331 0.230
Cr 0.517 0.135 0.514
Cr 0.125 0.324 0.889
Cr 0.991 0.267 0.457
Cr 0.674 0.572 0.416
S 0.134 0.758 0.565
S 0.555 0.669 0.865
S 0.805 0.774 0.612
S 0.265 0.661 0.821
S 0.237 0.820 0.685
S 0.785 0.611 0.739
F 0.025 0.230 0.036
F 0.778 0.069 0.215
F 0.010 0.464 0.946
F 0.596 0.992 0.447
F 0.533 0.231 0.358
F 0.370 0.950 0.280
F 0.763 0.398 0.405
F 0.192 0.383 0.393
F 0.187 0.773 0.092
F 0.739 0.908 0.882
F 0.939 0.330 0.596
F 0.950 0.577 0.450
F 0.083 0.228 0.312
F 0.371 0.195 0.150
F 0.549 0.513 0.573
F 0.117 0.453 0.170
F 0.232 0.414 0.737
F 0.601 0.743 0.409
F 0.384 0.581 0.392
F 0.846 0.326 0.852
F 0.988 0.835 0.303
F 0.411 0.323 0.915
F 0.455 0.503 0.211
F 0.234 0.177 0.827
F 0.234 0.912 0.880
F 0.664 0.149 0.815
F 0.215 0.142 0.517
F 0.634 0.341 0.110
F 0.869 0.689 0.016
F 0.813 0.142 0.513
F 0.737 0.859 0.147
F 0.500 0.037 0.670
F 0.430 0.040 0.010
F 0.955 0.022 0.016
F 0.800 0.610 0.259
F 0.457 0.279 0.579
Ca has 6 to 9 F at 2.18–2.58 Å; Sc has 6 or 7 F at 1.95–2.23 Å; Cr has 6 F at 1.85–1.96 Å; S–S contacts of 2.03–2.10 Å.
Volume 14.55 Å³/atom. Energy +4.2 meV/atom.
By those neighbours, the Ca polyhedra share corners, edges and faces with one another and form sheets; the Sc polyhedra share corners with one another and form isolated groups and chains; the Cr polyhedra share corners with one another and form isolated groups and chains. All the bonds between cations and anions together form isolated groups and a three-dimensional network.

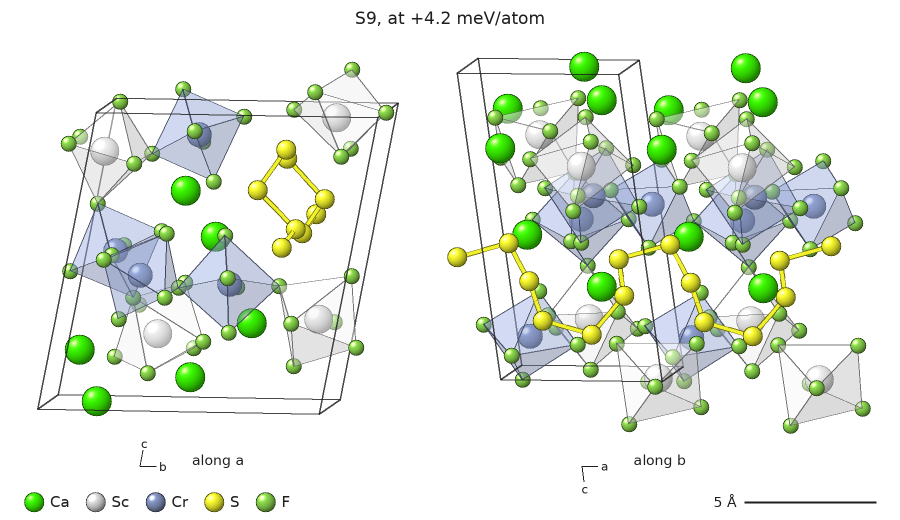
S9, at +4.2 meV/atom, seen along a (left) and along b (right), with its conventional cell outlined. Polyhedra are drawn round Sc and Cr, and the bonds of Ca are left out.

S10, with 56 atoms in the cell that was calculated:
P1; a 6.349, b 11.286, c 12.096, α 74.9, β 79.3, γ 78.5
Ca 0.811 0.510 0.103
Ca 0.173 0.045 0.153
Ca 0.692 0.189 0.017
Ca 0.632 0.342 0.721
Ca 0.149 0.650 0.250
Ca 0.225 0.459 0.548
Sc 0.492 0.021 0.846
Sc 0.989 0.859 0.001
Sc 0.689 0.908 0.308
Sc 0.373 0.329 0.231
Cr 0.535 0.132 0.516
Cr 0.142 0.324 0.887
Cr 0.007 0.264 0.457
Cr 0.680 0.569 0.413
S 0.157 0.763 0.560
S 0.591 0.663 0.858
S 0.827 0.775 0.606
S 0.297 0.656 0.817
S 0.255 0.819 0.687
S 0.816 0.609 0.730
F 0.969 0.034 0.004
F 0.807 0.062 0.215
F 0.022 0.466 0.943
F 0.612 0.989 0.449
F 0.548 0.227 0.360
F 0.387 0.950 0.281
F 0.775 0.395 0.403
F 0.208 0.379 0.393
F 0.208 0.825 0.113
F 0.761 0.894 0.893
F 0.954 0.328 0.594
F 0.959 0.574 0.446
F 0.105 0.219 0.316
F 0.390 0.194 0.150
F 0.559 0.511 0.570
F 0.116 0.439 0.174
F 0.246 0.413 0.735
F 0.604 0.740 0.408
F 0.391 0.578 0.386
F 0.862 0.325 0.850
F 0.991 0.821 0.323
F 0.431 0.325 0.912
F 0.452 0.512 0.196
F 0.259 0.175 0.828
F 0.266 0.905 0.885
F 0.693 0.144 0.812
F 0.232 0.139 0.521
F 0.655 0.340 0.117
F 0.990 0.678 0.047
F 0.831 0.138 0.515
F 0.765 0.859 0.148
F 0.522 0.033 0.673
F 0.048 0.231 0.035
F 0.463 0.043 0.008
F 0.799 0.608 0.256
F 0.473 0.276 0.580
Ca has 6 to 9 F at 2.18–2.66 Å (uncounted ones from 2.61); Sc has 6 or 7 F at 1.95–2.24 Å; Cr has 6 F at 1.86–1.96 Å; S–S contacts of 2.03–2.10 Å.
Volume 14.50 Å³/atom. Energy +4.8 meV/atom.
By those neighbours, the Ca polyhedra share corners, edges and faces with one another and form sheets; the Sc polyhedra share corners with one another and form isolated groups and chains; the Cr polyhedra share corners with one another and form isolated groups and chains. All the bonds between cations and anions together form isolated groups and a three-dimensional network.

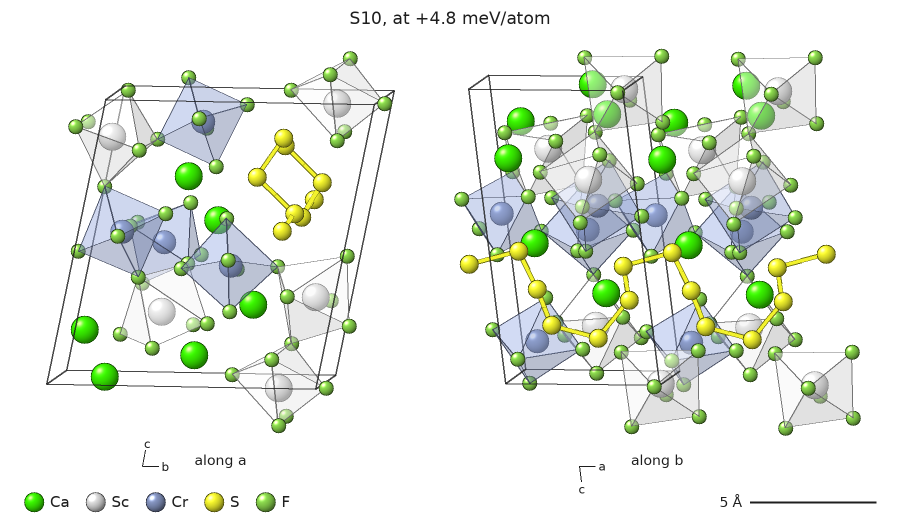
S10, at +4.8 meV/atom, seen along a (left) and along b (right), with its conventional cell outlined. Polyhedra are drawn round Sc and Cr, and the bonds of Ca are left out.

S11, with 56 atoms in the cell that was calculated:
P1; a 6.496, b 11.288, c 11.647, α 76.0, β 80.8, γ 84.6
Ca 0.911 0.492 0.099
Ca 0.099 0.059 0.175
Ca 0.647 0.189 0.016
Ca 0.613 0.332 0.712
Ca 0.096 0.731 0.313
Ca 0.208 0.443 0.533
Sc 0.916 0.864 0.997
Sc 0.483 0.110 0.524
Sc 0.621 0.911 0.294
Sc 0.677 0.551 0.381
Cr 0.421 0.020 0.863
Cr 0.125 0.307 0.881
Cr 0.977 0.239 0.446
Cr 0.422 0.341 0.230
S 0.110 0.856 0.659
S 0.618 0.654 0.856
S 0.879 0.782 0.601
S 0.360 0.609 0.799
S 0.354 0.731 0.636
S 0.850 0.618 0.725
F 0.018 0.231 0.040
F 0.706 0.072 0.198
F 0.038 0.453 0.926
F 0.530 0.967 0.448
F 0.540 0.221 0.355
F 0.321 0.900 0.284
F 0.798 0.375 0.386
F 0.202 0.350 0.371
F 0.097 0.840 0.127
F 0.658 0.906 0.902
F 0.945 0.310 0.584
F 0.942 0.564 0.458
F 0.994 0.177 0.312
F 0.351 0.208 0.174
F 0.553 0.484 0.552
F 0.243 0.447 0.137
F 0.229 0.394 0.725
F 0.669 0.733 0.379
F 0.354 0.603 0.389
F 0.848 0.309 0.844
F 0.919 0.908 0.325
F 0.407 0.314 0.908
F 0.554 0.482 0.253
F 0.215 0.155 0.831
F 0.207 0.905 0.896
F 0.622 0.138 0.820
F 0.182 0.121 0.508
F 0.655 0.351 0.108
F 0.925 0.689 0.996
F 0.781 0.126 0.534
F 0.692 0.845 0.146
F 0.452 0.013 0.696
F 0.389 0.047 0.022
F 0.901 0.038 0.001
F 0.901 0.602 0.240
F 0.434 0.266 0.580
Ca has 5 to 9 F at 2.18–2.66 Å (uncounted ones from 2.69); Sc has 6 or 7 F at 1.96–2.13 Å; Cr has 6 F at 1.84–2.01 Å; S–S contacts of 2.05–2.06 Å.
Volume 14.58 Å³/atom. Energy +5.0 meV/atom.
By those neighbours, the Ca polyhedra share corners, edges and faces with one another and form a three-dimensional network; the Sc polyhedra share corners with one another and form isolated groups; the Cr polyhedra share corners with one another and form isolated groups. All the bonds between cations and anions together form isolated groups and a three-dimensional network.

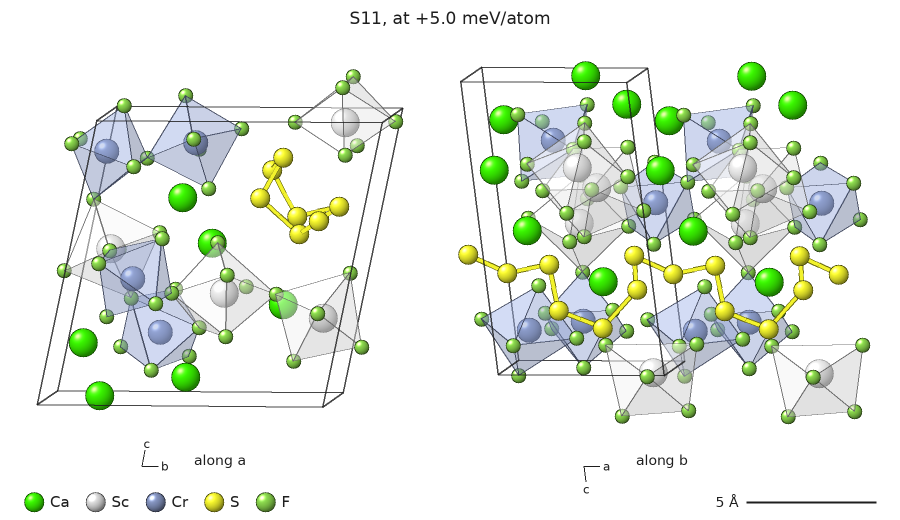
S11, at +5.0 meV/atom, seen along a (left) and along b (right), with its conventional cell outlined. Polyhedra are drawn round Sc and Cr, and the bonds of Ca are left out.

S12, with 56 atoms in the cell that was calculated:
P1; a 6.409, b 11.448, c 11.999, α 73.3, β 79.4, γ 82.4
Ca 0.816 0.504 0.089
Ca 0.109 0.057 0.171
Ca 0.657 0.185 0.014
Ca 0.614 0.342 0.717
Ca 0.177 0.621 0.240
Ca 0.222 0.463 0.541
Sc 0.419 0.027 0.855
Sc 0.915 0.863 0.010
Sc 0.642 0.923 0.309
Sc 0.358 0.332 0.220
Cr 0.493 0.141 0.516
Cr 0.124 0.325 0.882
Cr 0.981 0.273 0.451
Cr 0.694 0.574 0.401
S 0.187 0.732 0.547
S 0.638 0.588 0.807
S 0.872 0.799 0.584
S 0.324 0.666 0.812
S 0.328 0.796 0.656
S 0.805 0.741 0.761
F 0.012 0.236 0.034
F 0.730 0.086 0.205
F 0.025 0.466 0.931
F 0.554 0.001 0.453
F 0.516 0.238 0.355
F 0.349 0.957 0.282
F 0.769 0.403 0.394
F 0.193 0.390 0.381
F 0.140 0.798 0.115
F 0.672 0.910 0.910
F 0.938 0.334 0.588
F 0.972 0.582 0.432
F 0.067 0.235 0.307
F 0.347 0.202 0.146
F 0.571 0.513 0.561
F 0.127 0.460 0.157
F 0.239 0.418 0.728
F 0.627 0.740 0.400
F 0.408 0.578 0.374
F 0.849 0.323 0.843
F 0.950 0.897 0.314
F 0.410 0.325 0.908
F 0.475 0.505 0.191
F 0.218 0.182 0.825
F 0.183 0.915 0.884
F 0.640 0.148 0.819
F 0.192 0.151 0.517
F 0.629 0.344 0.100
F 0.895 0.694 0.005
F 0.788 0.151 0.513
F 0.705 0.861 0.159
F 0.469 0.042 0.676
F 0.387 0.048 0.017
F 0.928 0.033 0.016
F 0.820 0.611 0.241
F 0.448 0.283 0.575
Ca has 6 to 9 S/F at 2.17–3.08 Å (uncounted ones from 2.69); Sc has 6 or 7 F at 1.93–2.25 Å; Cr has 6 F at 1.86–1.97 Å; S–S contacts of 2.02–2.09 Å.
Volume 14.75 Å³/atom. Energy +5.2 meV/atom.
By those neighbours, the Ca polyhedra share corners, edges and faces with one another and form sheets; the Sc polyhedra share corners with one another and form isolated groups and chains; the Cr polyhedra share corners with one another and form isolated groups and chains. All the bonds between cations and anions together form isolated groups and a three-dimensional network.

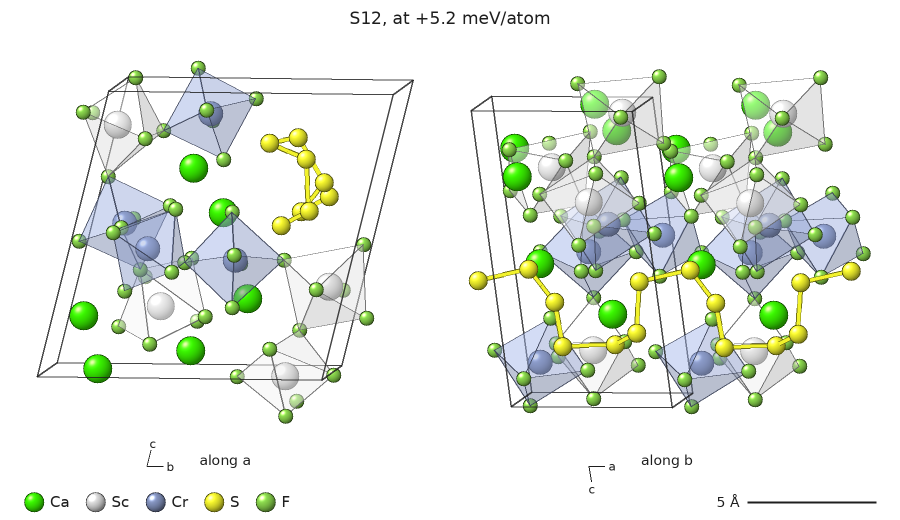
S12, at +5.2 meV/atom, seen along a (left) and along b (right), with its conventional cell outlined. Polyhedra are drawn round Sc and Cr, and the bonds of Ca are left out.

S13, with 56 atoms in the cell that was calculated:
P1; a 6.352, b 11.240, c 12.027, α 78.7, β 80.1, γ 79.0
Ca 0.108 0.075 0.184
Ca 0.603 0.205 0.022
Ca 0.540 0.335 0.734
Ca 0.275 0.731 0.262
Ca 0.345 0.350 0.265
Ca 0.130 0.437 0.565
Sc 0.396 0.016 0.867
Sc 0.900 0.864 0.020
Sc 0.806 0.525 0.113
Sc 0.647 0.884 0.329
Cr 0.445 0.106 0.541
Cr 0.054 0.320 0.902
Cr 0.917 0.229 0.477
Cr 0.618 0.534 0.426
S 0.037 0.864 0.676
S 0.542 0.667 0.875
S 0.797 0.788 0.633
S 0.300 0.613 0.813
S 0.292 0.726 0.656
S 0.797 0.631 0.751
F 0.965 0.234 0.048
F 0.366 0.053 0.025
F 0.936 0.468 0.960
F 0.524 0.957 0.474
F 0.473 0.193 0.394
F 0.091 0.449 0.160
F 0.776 0.559 0.279
F 0.101 0.348 0.422
F 0.170 0.902 0.905
F 0.667 0.897 0.914
F 0.862 0.304 0.615
F 0.847 0.552 0.495
F 0.358 0.199 0.173
F 0.640 0.383 0.141
F 0.691 0.361 0.424
F 0.352 0.526 0.369
F 0.152 0.401 0.751
F 0.458 0.492 0.575
F 0.335 0.921 0.289
F 0.771 0.327 0.864
F 0.773 0.027 0.255
F 0.339 0.326 0.927
F 0.688 0.834 0.169
F 0.158 0.168 0.846
F 0.934 0.787 0.353
F 0.591 0.143 0.829
F 0.145 0.113 0.538
F 0.990 0.178 0.336
F 0.502 0.624 0.137
F 0.741 0.108 0.546
F 0.924 0.681 0.034
F 0.419 0.014 0.697
F 0.114 0.859 0.128
F 0.843 0.039 0.027
F 0.519 0.711 0.398
F 0.381 0.255 0.605
Ca has 6 or 7 F at 2.17–2.63 Å (uncounted ones from 2.65); Sc has 6 F at 1.93–2.20 Å; Cr has 6 F at 1.84–1.96 Å; S–S contacts of 2.03–2.06 Å.
Volume 14.61 Å³/atom. Energy +5.4 meV/atom.
By those neighbours, the Ca polyhedra share corners, edges and faces with one another and form a three-dimensional network; the Sc polyhedra share corners with one another and form chains; the Cr polyhedra share corners with one another and form isolated groups and chains. All the bonds between cations and anions together form isolated groups and a three-dimensional network.

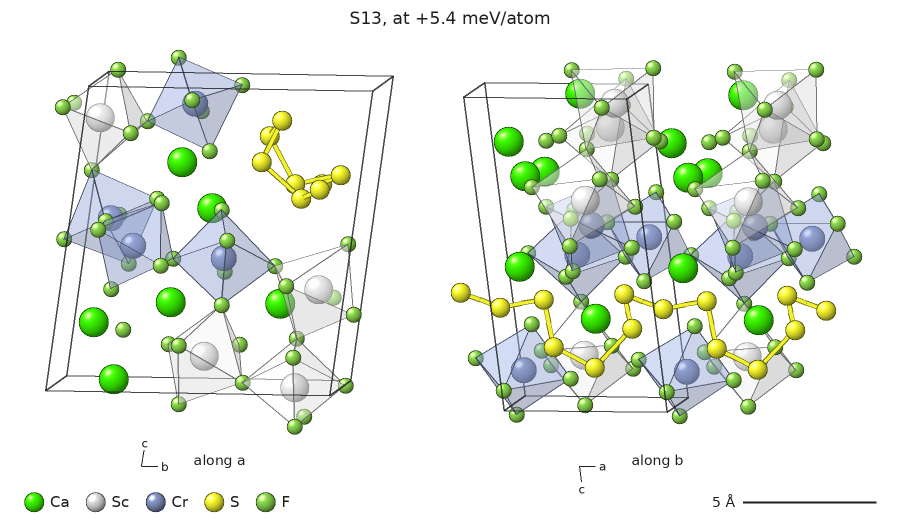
S13, at +5.4 meV/atom, seen along a (left) and along b (right), with its conventional cell outlined. Polyhedra are drawn round Sc and Cr, and the bonds of Ca are left out.

S14, with 56 atoms in the cell that was calculated:
P1; a 6.319, b 11.091, c 11.889, α 76.7, β 82.9, γ 85.6
Ca 0.110 0.077 0.180
Ca 0.640 0.199 0.030
Ca 0.601 0.345 0.730
Ca 0.174 0.725 0.285
Ca 0.386 0.375 0.252
Ca 0.194 0.443 0.555
Sc 0.381 0.024 0.876
Sc 0.936 0.529 0.112
Sc 0.624 0.918 0.315
Sc 0.917 0.235 0.459
Cr 0.879 0.879 0.021
Cr 0.456 0.116 0.546
Cr 0.117 0.334 0.899
Cr 0.675 0.564 0.405
S 0.167 0.709 0.564
S 0.630 0.596 0.822
S 0.860 0.785 0.595
S 0.328 0.684 0.821
S 0.333 0.793 0.659
S 0.815 0.747 0.770
F 0.048 0.378 0.207
F 0.730 0.073 0.217
F 0.049 0.481 0.960
F 0.516 0.980 0.463
F 0.549 0.216 0.401
F 0.834 0.338 0.860
F 0.747 0.399 0.395
F 0.165 0.347 0.416
F 0.120 0.916 0.900
F 0.636 0.908 0.929
F 0.896 0.327 0.602
F 0.956 0.584 0.439
F 0.998 0.144 0.341
F 0.885 0.046 0.018
F 0.226 0.420 0.745
F 0.397 0.544 0.364
F 0.548 0.508 0.562
F 0.571 0.733 0.396
F 0.323 0.917 0.280
F 0.604 0.151 0.838
F 0.921 0.862 0.341
F 0.405 0.337 0.927
F 0.679 0.856 0.159
F 0.185 0.183 0.846
F 0.095 0.856 0.122
F 0.999 0.248 0.047
F 0.161 0.123 0.536
F 0.662 0.446 0.123
F 0.204 0.588 0.164
F 0.745 0.108 0.573
F 0.888 0.706 0.019
F 0.408 0.022 0.705
F 0.380 0.215 0.172
F 0.371 0.059 0.034
F 0.793 0.610 0.247
F 0.421 0.265 0.606
Ca has 6 to 8 S/F at 2.20–2.96 Å (uncounted ones from 2.71); Sc has 6 F at 1.91–2.15 Å; Cr has 6 F at 1.85–1.97 Å; S–S contacts of 2.02–2.08 Å.
Volume 14.35 Å³/atom. Energy +5.7 meV/atom.
By those neighbours, the Ca polyhedra share corners, edges and faces with one another and form a three-dimensional network; no two Sc share an anion; no two Cr share an anion. All the bonds between cations and anions together form isolated groups and a three-dimensional network.

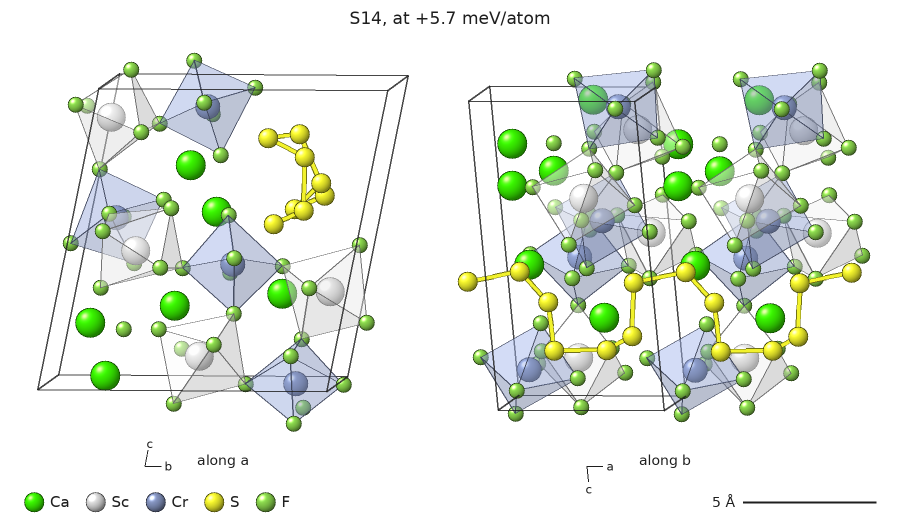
S14, at +5.7 meV/atom, seen along a (left) and along b (right), with its conventional cell outlined. Polyhedra are drawn round Sc and Cr, and the bonds of Ca are left out.

S15, with 56 atoms in the cell that was calculated:
P1; a 6.399, b 11.004, c 11.923, α 76.8, β 82.4, γ 85.1
Ca 0.117 0.090 0.189
Ca 0.644 0.210 0.029
Ca 0.602 0.345 0.728
Ca 0.188 0.730 0.287
Ca 0.383 0.377 0.252
Ca 0.198 0.449 0.554
Sc 0.383 0.028 0.872
Sc 0.876 0.876 0.018
Sc 0.934 0.517 0.113
Sc 0.630 0.917 0.317
Cr 0.454 0.121 0.541
Cr 0.119 0.335 0.894
Cr 0.945 0.239 0.475
Cr 0.678 0.554 0.407
S 0.168 0.714 0.561
S 0.630 0.594 0.817
S 0.863 0.789 0.594
S 0.331 0.683 0.818
S 0.333 0.795 0.657
S 0.817 0.744 0.769
F 0.063 0.368 0.199
F 0.749 0.070 0.218
F 0.052 0.481 0.957
F 0.520 0.979 0.466
F 0.492 0.216 0.391
F 0.838 0.340 0.857
F 0.748 0.380 0.409
F 0.152 0.355 0.414
F 0.136 0.916 0.897
F 0.615 0.900 0.929
F 0.910 0.324 0.605
F 0.955 0.582 0.435
F 0.991 0.160 0.353
F 0.864 0.054 0.005
F 0.227 0.425 0.742
F 0.400 0.535 0.369
F 0.555 0.509 0.564
F 0.573 0.726 0.392
F 0.327 0.924 0.286
F 0.607 0.152 0.833
F 0.921 0.856 0.348
F 0.405 0.338 0.922
F 0.674 0.851 0.167
F 0.187 0.186 0.837
F 0.093 0.859 0.129
F 0.007 0.246 0.041
F 0.155 0.123 0.544
F 0.670 0.427 0.118
F 0.189 0.585 0.172
F 0.744 0.125 0.555
F 0.886 0.693 0.018
F 0.427 0.026 0.700
F 0.390 0.214 0.173
F 0.364 0.066 0.030
F 0.771 0.589 0.246
F 0.416 0.271 0.601
Ca has 6 to 8 S/F at 2.18–2.92 Å (uncounted ones from 2.82); Sc has 6 F at 1.91–2.13 Å; Cr has 6 F at 1.84–1.99 Å; S–S contacts of 2.02–2.08 Å.
Volume 14.45 Å³/atom. Energy +5.8 meV/atom.
By those neighbours, the Ca polyhedra share corners, edges and faces with one another and form a three-dimensional network; the Sc polyhedra share corners with one another and form chains; the Cr polyhedra share corners with one another and form isolated groups and chains. All the bonds between cations and anions together form isolated groups and a three-dimensional network.

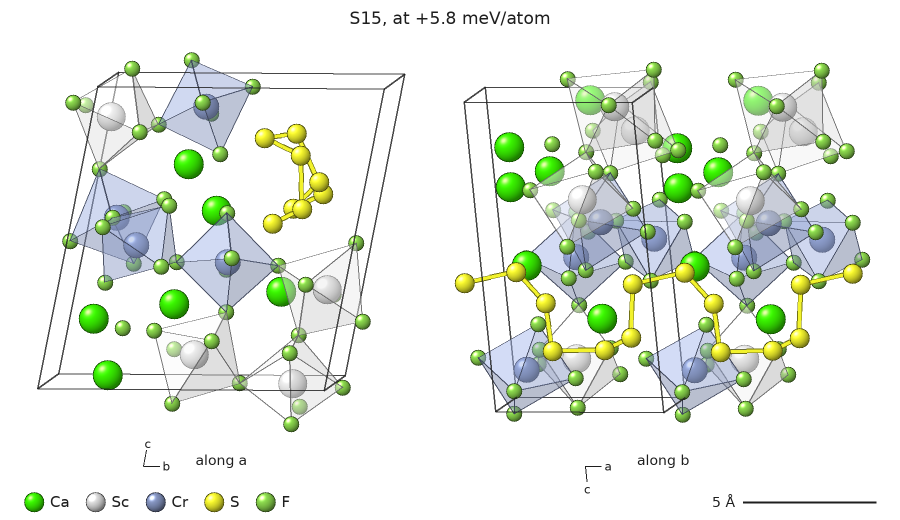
S15, at +5.8 meV/atom, seen along a (left) and along b (right), with its conventional cell outlined. Polyhedra are drawn round Sc and Cr, and the bonds of Ca are left out.

S16, with 56 atoms in the cell that was calculated:
P1; a 5.690, b 11.480, c 12.728, α 84.7, β 81.3, γ 80.8
Ca 0.420 0.973 0.865
Ca 0.125 0.070 0.189
Ca 0.600 0.248 0.732
Ca 0.226 0.692 0.225
Ca 0.397 0.343 0.273
Ca 0.122 0.434 0.598
Sc 0.462 0.085 0.544
Sc 0.871 0.526 0.111
Sc 0.906 0.243 0.451
Sc 0.640 0.569 0.405
Cr 0.894 0.860 0.055
Cr 0.091 0.319 0.889
Cr 0.643 0.883 0.325
Cr 0.600 0.163 0.011
S 0.960 0.781 0.594
S 0.417 0.665 0.850
S 0.609 0.747 0.609
S 0.068 0.670 0.826
S 0.977 0.831 0.742
S 0.607 0.600 0.713
F 0.884 0.240 0.998
F 0.350 0.070 0.022
F 0.972 0.461 0.963
F 0.583 0.937 0.467
F 0.607 0.184 0.414
F 0.192 0.459 0.151
F 0.714 0.391 0.388
F 0.173 0.343 0.438
F 0.109 0.891 0.934
F 0.657 0.858 0.969
F 0.815 0.334 0.589
F 0.905 0.554 0.489
F 0.473 0.196 0.152
F 0.726 0.388 0.168
F 0.409 0.535 0.530
F 0.385 0.536 0.318
F 0.276 0.395 0.771
F 0.483 0.741 0.362
F 0.348 0.970 0.300
F 0.845 0.344 0.803
F 0.802 0.011 0.282
F 0.385 0.294 0.958
F 0.674 0.836 0.181
F 0.232 0.175 0.828
F 0.930 0.783 0.347
F 0.689 0.111 0.868
F 0.161 0.104 0.482
F 0.063 0.221 0.298
F 0.556 0.626 0.108
F 0.763 0.125 0.590
F 0.011 0.691 0.072
F 0.421 0.006 0.688
F 0.136 0.875 0.140
F 0.813 0.031 0.064
F 0.861 0.587 0.262
F 0.337 0.243 0.612
Ca has 6 or 7 F at 2.17–2.64 Å (uncounted ones from 2.66); Sc has 6 or 7 F at 1.93–2.25 Å; Cr has 6 F at 1.85–1.98 Å; S–S contacts of 2.04–2.07 Å.
Volume 14.45 Å³/atom. Energy +6.1 meV/atom.
By those neighbours, the Ca polyhedra share corners and edges with one another and form a three-dimensional network; the Sc polyhedra share corners and edges with one another and form chains; the Cr polyhedra share corners with one another and form chains. All the bonds between cations and anions together form isolated groups and a three-dimensional network.

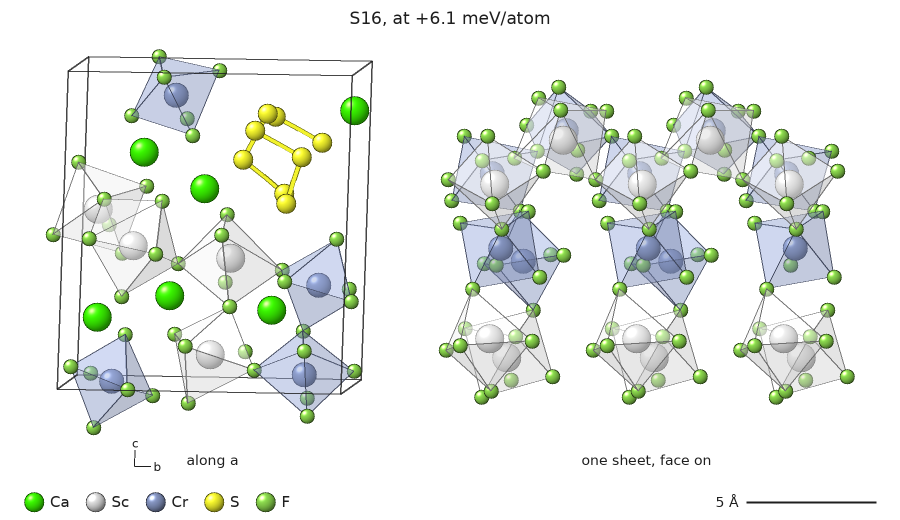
S16, at +6.1 meV/atom, seen along a (left) and as one sheet, face on (right), with its conventional cell outlined. Polyhedra are drawn round Sc and Cr, and the bonds of Ca are left out.

S233, with 56 atoms in the cell that was calculated:
P1; a 6.376, b 11.017, c 11.925, α 102.3, β 98.5, γ 91.8
Ca 0.911 0.907 0.188
Ca 0.365 0.778 0.010
Ca 0.384 0.653 0.716
Ca 0.806 0.262 0.260
Ca 0.557 0.631 0.255
Ca 0.751 0.519 0.537
Sc 0.658 0.971 0.875
Sc 0.213 0.125 0.049
Sc 0.004 0.451 0.085
Sc 0.461 0.116 0.361
Cr 0.573 0.872 0.540
Cr 0.865 0.657 0.883
Cr 0.048 0.743 0.465
Cr 0.252 0.437 0.397
S 0.029 0.376 0.685
S 0.451 0.339 0.828
S 0.121 0.084 0.695
S 0.725 0.246 0.834
S 0.795 0.252 0.670
S 0.289 0.219 0.673
F 0.838 0.571 0.172
F 0.211 0.007 0.306
F 0.908 0.506 0.936
F 0.546 0.032 0.495
F 0.509 0.799 0.384
F 0.146 0.652 0.845
F 0.225 0.611 0.397
F 0.809 0.633 0.408
F 0.954 0.056 0.926
F 0.445 0.091 0.946
F 0.071 0.661 0.595
F 0.974 0.418 0.426
F 0.005 0.801 0.329
F 0.228 0.954 0.075
F 0.730 0.574 0.730
F 0.519 0.459 0.348
F 0.393 0.481 0.554
F 0.258 0.262 0.394
F 0.665 0.265 0.427
F 0.403 0.845 0.833
F 0.714 0.055 0.288
F 0.580 0.653 0.911
F 0.437 0.183 0.199
F 0.820 0.810 0.835
F 0.995 0.130 0.156
F 0.998 0.745 0.033
F 0.871 0.866 0.535
F 0.272 0.564 0.116
F 0.765 0.332 0.096
F 0.278 0.858 0.547
F 0.162 0.297 0.023
F 0.632 0.961 0.701
F 0.597 0.782 0.164
F 0.674 0.924 0.027
F 0.118 0.394 0.240
F 0.579 0.716 0.587
Ca has 6 to 8 S/F at 2.18–3.02 Å (uncounted ones from 2.82); Sc has 6 F at 1.91–2.19 Å; Cr has 6 F at 1.84–1.98 Å; S–S contacts of 1.89–2.43 Å.
Volume 14.42 Å³/atom. Energy +16.6 meV/atom.
By those neighbours, the Ca polyhedra share corners, edges and faces with one another and form a three-dimensional network; the Sc polyhedra share corners with one another and form chains; the Cr polyhedra share corners with one another and form isolated groups and chains. All the bonds between cations and anions together form isolated groups and a three-dimensional network.

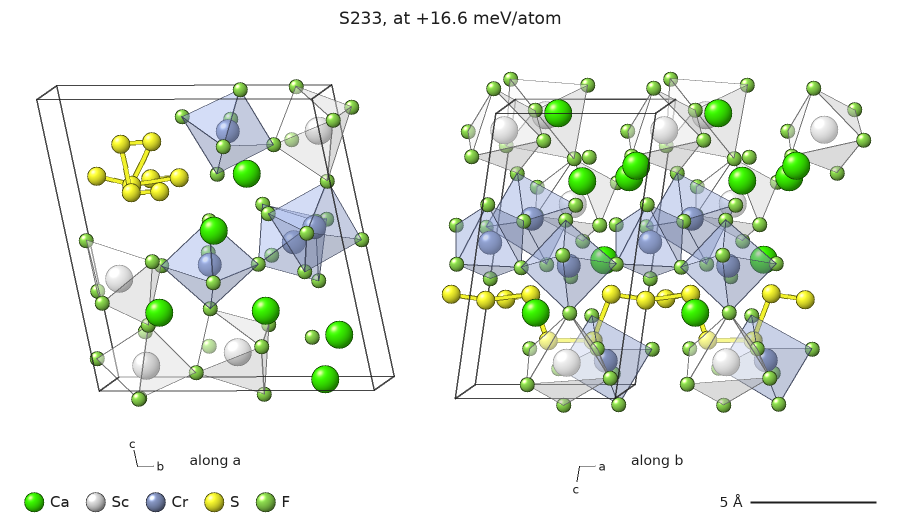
S233, at +16.6 meV/atom, seen along a (left) and along b (right), with its conventional cell outlined. Polyhedra are drawn round Sc and Cr, and the bonds of Ca are left out.

S251, with 56 atoms in the cell that was calculated:
P1; a 6.343, b 11.398, c 11.972, α 75.8, β 79.4, γ 78.9
Ca 0.763 0.507 0.098
Ca 0.125 0.050 0.161
Ca 0.655 0.176 0.019
Ca 0.588 0.340 0.727
Ca 0.117 0.639 0.259
Ca 0.184 0.453 0.553
Sc 0.434 0.020 0.846
Sc 0.939 0.849 0.995
Sc 0.652 0.904 0.304
Sc 0.330 0.329 0.230
Cr 0.491 0.131 0.513
Cr 0.099 0.315 0.891
Cr 0.961 0.264 0.456
Cr 0.643 0.566 0.415
S 0.168 0.862 0.639
S 0.547 0.713 0.808
S 0.988 0.754 0.593
S 0.444 0.564 0.901
S 0.466 0.758 0.636
S 0.874 0.638 0.738
F 0.999 0.224 0.038
F 0.758 0.060 0.215
F 0.994 0.455 0.947
F 0.574 0.989 0.445
F 0.505 0.227 0.358
F 0.348 0.942 0.281
F 0.731 0.395 0.404
F 0.162 0.378 0.394
F 0.165 0.779 0.099
F 0.715 0.905 0.881
F 0.912 0.325 0.596
F 0.919 0.571 0.451
F 0.052 0.224 0.310
F 0.350 0.188 0.154
F 0.526 0.505 0.574
F 0.081 0.448 0.170
F 0.208 0.407 0.740
F 0.578 0.738 0.407
F 0.348 0.578 0.396
F 0.820 0.317 0.854
F 0.960 0.825 0.312
F 0.386 0.306 0.920
F 0.423 0.499 0.212
F 0.202 0.169 0.827
F 0.213 0.902 0.877
F 0.637 0.142 0.813
F 0.188 0.141 0.515
F 0.606 0.336 0.112
F 0.876 0.684 0.008
F 0.787 0.139 0.514
F 0.719 0.853 0.145
F 0.473 0.031 0.669
F 0.408 0.035 0.011
F 0.937 0.019 0.013
F 0.765 0.605 0.257
F 0.430 0.273 0.581
Ca has 6 to 9 F at 2.18–2.61 Å (uncounted ones from 2.71); Sc has 6 or 7 F at 1.95–2.25 Å; Cr has 6 F at 1.84–1.96 Å; S–S contacts of 1.94–2.18 Å.
Volume 14.55 Å³/atom. Energy +17.2 meV/atom.
By those neighbours, the Ca polyhedra share corners, edges and faces with one another and form sheets; the Sc polyhedra share corners with one another and form isolated groups and chains; the Cr polyhedra share corners with one another and form isolated groups and chains. All the bonds between cations and anions together form isolated groups and a three-dimensional network.

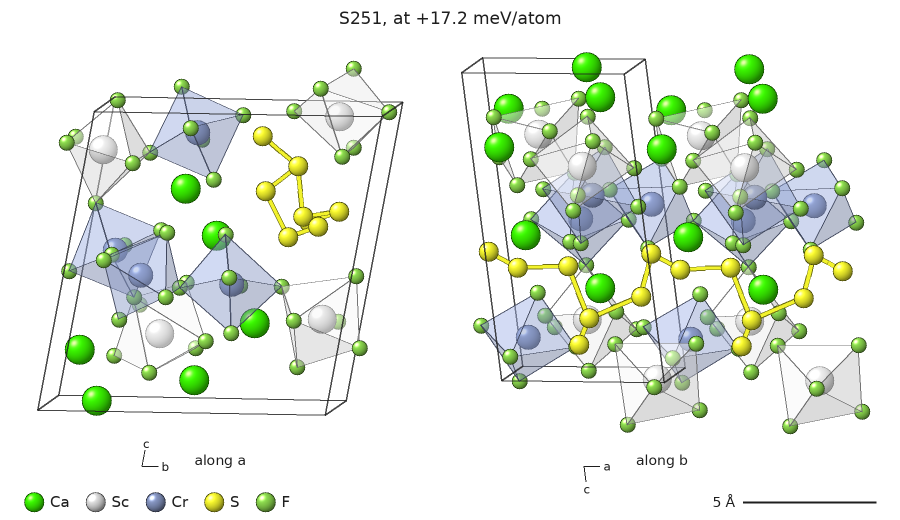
S251, at +17.2 meV/atom, seen along a (left) and along b (right), with its conventional cell outlined. Polyhedra are drawn round Sc and Cr, and the bonds of Ca are left out.

S307, with 56 atoms in the cell that was calculated:
P1; a 6.231, b 10.900, c 11.800, α 81.8, β 84.4, γ 88.9
Ca 0.092 0.064 0.200
Ca 0.612 0.201 0.051
Ca 0.921 0.137 0.724
Ca 0.335 0.737 0.154
Ca 0.395 0.375 0.277
Ca 0.157 0.458 0.581
Sc 0.348 0.993 0.875
Sc 0.832 0.844 0.021
Sc 0.904 0.533 0.111
Sc 0.861 0.256 0.448
Cr 0.399 0.121 0.542
Cr 0.089 0.307 0.913
Cr 0.615 0.920 0.318
Cr 0.681 0.590 0.397
S 0.203 0.761 0.579
S 0.697 0.550 0.775
S 0.904 0.815 0.647
S 0.388 0.614 0.814
S 0.392 0.779 0.709
S 0.872 0.698 0.800
F 0.988 0.218 0.059
F 0.351 0.062 0.020
F 0.988 0.456 0.969
F 0.484 0.987 0.454
F 0.530 0.222 0.410
F 0.195 0.497 0.160
F 0.719 0.419 0.378
F 0.127 0.371 0.416
F 0.061 0.907 0.884
F 0.498 0.849 0.971
F 0.881 0.315 0.604
F 0.910 0.582 0.489
F 0.346 0.214 0.192
F 0.687 0.398 0.146
F 0.478 0.538 0.520
F 0.456 0.589 0.294
F 0.138 0.397 0.767
F 0.605 0.758 0.409
F 0.331 0.904 0.271
F 0.814 0.261 0.869
F 0.676 0.066 0.216
F 0.367 0.327 0.953
F 0.671 0.832 0.182
F 0.179 0.158 0.846
F 0.898 0.934 0.349
F 0.631 0.033 0.798
F 0.103 0.129 0.507
F 0.949 0.211 0.301
F 0.061 0.693 0.035
F 0.698 0.119 0.574
F 0.670 0.658 0.062
F 0.276 0.031 0.688
F 0.070 0.886 0.115
F 0.779 0.020 0.003
F 0.880 0.618 0.258
F 0.339 0.263 0.609
Ca has 6 to 8 F at 2.18–2.76 Å (uncounted ones from 2.70); Sc has 6 or 7 F at 1.90–2.28 Å; Cr has 6 F at 1.85–1.97 Å; S–S contacts of 2.03–2.07 Å.
Volume 14.10 Å³/atom. Energy +18.6 meV/atom.
By those neighbours, the Ca polyhedra share corners and edges with one another and form a three-dimensional network; the Sc polyhedra share corners and edges with one another and form isolated groups and chains; the Cr polyhedra share corners with one another and form isolated groups. All the bonds between cations and anions together form isolated groups and a three-dimensional network.

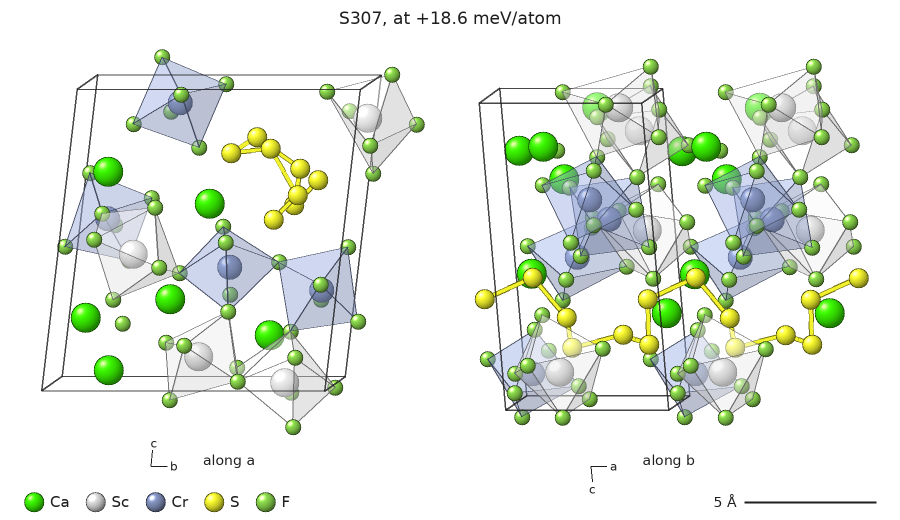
S307, at +18.6 meV/atom, seen along a (left) and along b (right), with its conventional cell outlined. Polyhedra are drawn round Sc and Cr, and the bonds of Ca are left out.

S487, with 56 atoms in the cell that was calculated:
P1; a 7.346, b 11.130, c 12.248, α 104.5, β 107.3, γ 105.6
Ca 0.087 0.775 0.287
Ca 0.133 0.303 0.755
Ca 0.623 0.306 0.744
Ca 0.555 0.947 0.226
Ca 0.762 0.995 0.824
Ca 0.280 0.010 0.827
Sc 0.887 0.708 0.859
Sc 0.420 0.705 0.873
Sc 0.008 0.013 0.174
Sc 0.252 0.225 0.074
Cr 0.095 0.506 0.038
Cr 0.151 0.074 0.517
Cr 0.640 0.060 0.510
Cr 0.600 0.499 0.035
S 0.408 0.660 0.482
S 0.811 0.442 0.468
S 0.972 0.401 0.362
S 0.575 0.633 0.376
S 0.272 0.475 0.486
S 0.844 0.639 0.496
F 0.462 0.362 0.873
F 0.862 0.041 0.463
F 0.261 0.264 0.606
F 0.204 0.631 0.196
F 0.461 0.892 0.388
F 0.356 0.539 0.023
F 0.438 0.101 0.568
F 0.766 0.620 0.191
F 0.969 0.378 0.873
F 0.096 0.891 0.464
F 0.848 0.872 0.221
F 0.713 0.993 0.637
F 0.966 0.878 0.808
F 0.579 0.131 0.817
F 0.476 0.889 0.847
F 0.585 0.125 0.383
F 0.153 0.077 0.674
F 0.043 0.644 0.985
F 0.141 0.371 0.099
F 0.260 0.516 0.779
F 0.648 0.625 0.954
F 0.123 0.172 0.884
F 0.147 0.088 0.368
F 0.514 0.365 0.099
F 0.744 0.516 0.755
F 0.787 0.077 0.184
F 0.825 0.448 0.033
F 0.807 0.236 0.631
F 0.353 0.080 0.026
F 0.262 0.186 0.221
F 0.135 0.714 0.815
F 0.606 0.716 0.777
F 0.888 0.858 0.000
F 0.962 0.095 0.027
F 0.211 0.914 0.192
F 0.457 0.802 0.038
Ca has 6 or 7 F at 2.20–2.60 Å; Sc has 6 or 7 F at 1.94–2.20 Å; Cr has 6 F at 1.84–1.94 Å; S–S contacts of 2.05–2.06 Å.
Volume 15.35 Å³/atom. Energy +22.7 meV/atom.
By those neighbours, the Ca polyhedra share corners and edges with one another and form chains; the Sc polyhedra share corners and edges with one another and form chains; the Cr polyhedra share corners with one another and form chains. All the bonds between cations and anions together form isolated groups and a three-dimensional network.

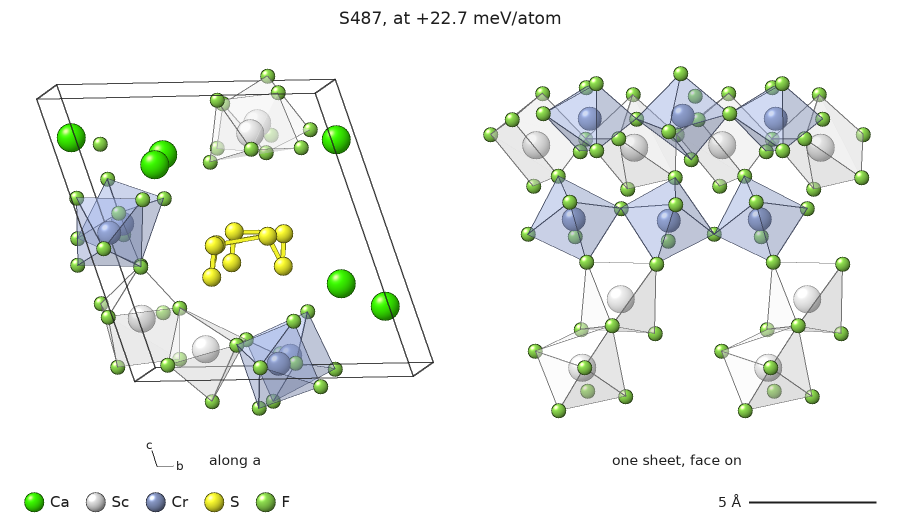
S487, at +22.7 meV/atom, seen along a (left) and as one sheet, face on (right), with its conventional cell outlined. Polyhedra are drawn round Sc and Cr, and the bonds of Ca are left out.

The lowest state's formation energy from the elements is -3.351 eV per atom. It lies at +57.9 meV/atom against the lowest mixture of the competing phases that were tried. At 0 K in this potential, Ca3Sc2Cr2S3F18 is unstable against decomposition into CaF2, ScCrF6 and S. In this potential, at 100 K Ca3Sc2Cr2S3F18 is unstable, and would split into CaF2, S and ScCrF6; at 200, 300 and 450 K it is unstable, and would split into CaCrF5, CaF2, S and ScF3; at 600, 750 and 900 K it is unstable, and would split into CaCrF5, CaF2, ScF3 and S8 gas.
